# The search for the structures of LuTa3SeBr22

The nominal charges in LuTa3SeBr22 are Lu +3, Ta +5, Se +4 and Br -1. A search relaxed 34366 starts, in cells of up to 54 atoms, and found 3798 distinct states, numbered from the lowest. These energies come from a learned interatomic potential, not from DFT, and are for static structures at zero pressure. They are in meV per atom above the lowest state. A structure is given by its space group, its conventional cell in Å and degrees, and one atom of each site, with its Wyckoff position and fractional coordinates. Wave vectors and meshes refer to the primitive cell that was calculated, which isn't always the one printed. An atom's neighbours are those within 1.2 times the distance of its nearest, with each distance scaled by the two atoms' covalent radii, and any within the sum of those radii.

## The course of the search

Of the states, 10 lie within 5 meV/atom of the lowest, 23 within 10, 436 within 25, 2435 within 50 and 3250 within 100. After the first search, 3 more lineages each began from starts of their own, and then all were merged. Before the merger the first search ended at +7.3 meV/atom, and the others at +10.7, +0.6 and +13.7. No start reached the lowest state directly: it came from changing or reordering another, so a lower state may well exist. Within 50 meV/atom of it, starts reached 2435 states, 1735 of them only once and 207 twice. By the Chao1 estimate about 7232 more in that range were missed.

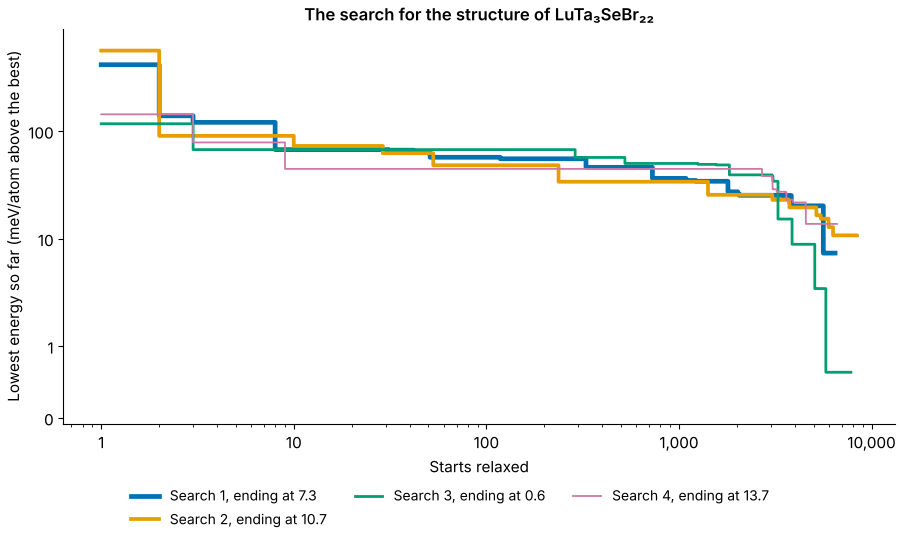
The lowest energy against the number of starts in 4 independent searches, which ended at 7.3, 10.7, 0.6 and 13.7 meV/atom above the lowest state. They were then merged, and 4,950 more starts, not shown, lowered it by 0.6 meV/atom. The energy axis is linear up to 1 meV/atom and logarithmic above.

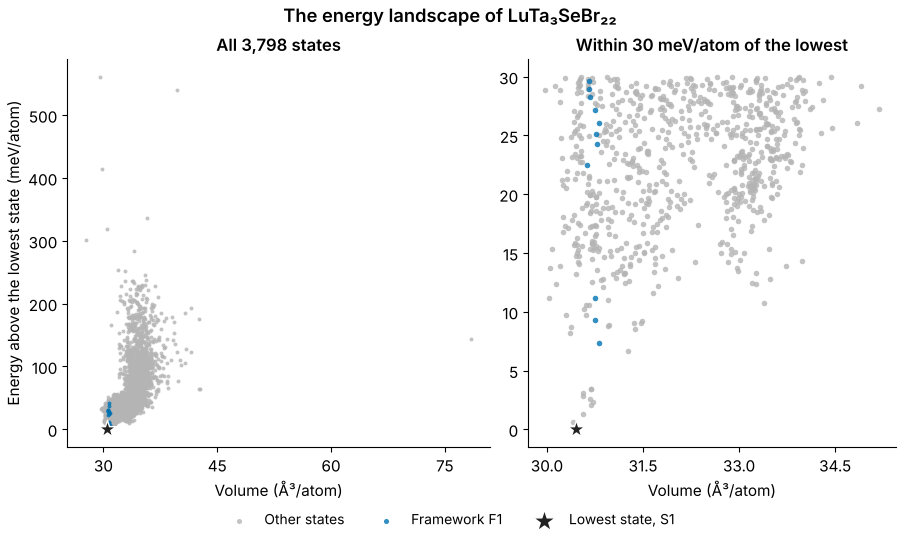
The energy and volume of the 3,798 states that the search relaxed fully, of which 745 lie within 30 meV/atom of the lowest. The lowest, S1, has space group P1 and 30.45 Å³/atom. Only the lower starts were followed to the end, so high states are under-counted. A framework's colour marks any state that loosely matches its geometry, in a cell of any size.

## The low-lying structures

S1, with 27 atoms in the cell that was calculated:
P1; a 6.523, b 7.167, c 18.174, α 100.5, β 99.9, γ 91.0
Lu 0.620 0.777 0.189
Ta 0.343 0.666 0.628
Ta 0.438 0.066 0.829
Ta 0.717 0.167 0.382
Se 0.063 0.563 0.078
Br 0.657 0.049 0.948
Br 0.855 0.819 0.329
Br 0.634 0.845 0.598
Br 0.566 0.721 0.771
Br 0.061 0.538 0.682
Br 0.996 0.291 0.327
Br 0.855 0.557 0.958
Br 0.920 0.925 0.130
Br 0.494 0.364 0.600
Br 0.938 0.163 0.503
Br 0.722 0.196 0.776
Br 0.369 0.751 0.045
Br 0.121 0.678 0.509
Br 0.488 0.125 0.240
Br 0.200 0.263 0.045
Br 0.426 0.985 0.410
Br 0.292 0.370 0.858
Br 0.302 0.597 0.226
Br 0.144 0.890 0.859
Br 0.216 0.012 0.686
Br 0.769 0.425 0.134
Br 0.567 0.469 0.412
Lu has 6 Br at 2.67–2.80 Å; Ta has 6 Br at 2.40–2.74 Å; Se has 6 Br at 2.36–2.83 Å.
Volume 30.45 Å³/atom. Energy 0.0 meV/atom.
By those neighbours, no two Lu share an anion; the Ta polyhedra share edges with one another and form isolated groups; no two Se share an anion. All the bonds between cations and anions together form isolated groups and chains.

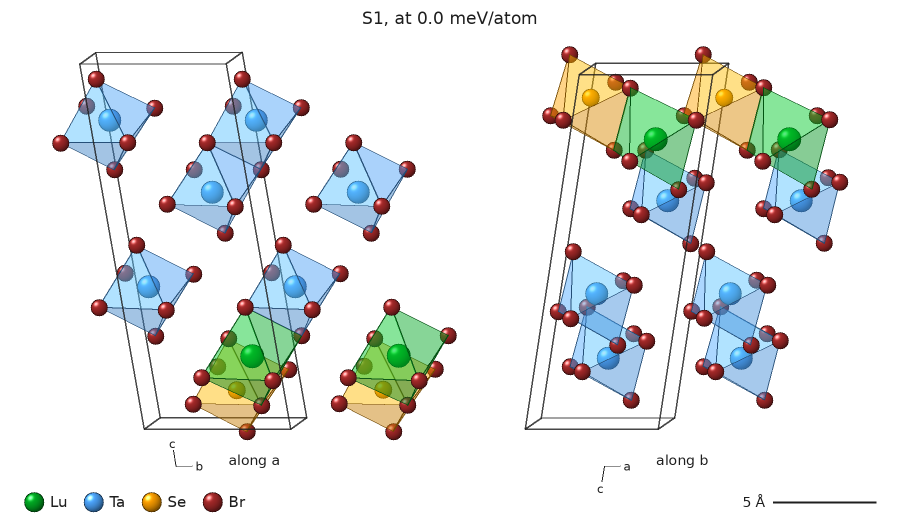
S1, at 0.0 meV/atom, seen along a (left) and along b (right), with its conventional cell outlined. Polyhedra are drawn round Lu, Ta and Se.

S2, with 27 atoms in the cell that was calculated:
P1; a 6.519, b 7.123, c 19.764, α 89.9, β 89.7, γ 63.5
Lu 0.982 0.631 0.188
Ta 0.261 0.065 0.629
Ta 0.176 0.266 0.829
Ta 0.890 0.816 0.382
Se 0.536 0.523 0.078
Br 0.415 0.115 0.926
Br 0.206 0.854 0.154
Br 0.455 0.292 0.618
Br 0.477 0.954 0.750
Br 0.053 0.868 0.665
Br 0.662 0.942 0.263
Br 0.313 0.666 0.979
Br 0.323 0.308 0.113
Br 0.575 0.764 0.580
Br 0.096 0.014 0.346
Br 0.386 0.461 0.794
Br 0.774 0.384 0.200
Br 0.019 0.219 0.533
Br 0.698 0.588 0.391
Br 0.830 0.235 0.021
Br 0.129 0.666 0.480
Br 0.862 0.568 0.878
Br 0.206 0.498 0.307
Br 0.984 0.036 0.843
Br 0.959 0.375 0.709
Br 0.744 0.759 0.066
Br 0.580 0.113 0.435
Lu has 6 Br at 2.67–2.80 Å; Ta has 6 Br at 2.41–2.73 Å; Se has 6 Br at 2.37–2.81 Å.
Volume 30.41 Å³/atom. Energy +0.6 meV/atom.
By those neighbours, no two Lu share an anion; the Ta polyhedra share edges with one another and form isolated groups; no two Se share an anion. All the bonds between cations and anions together form isolated groups and chains.

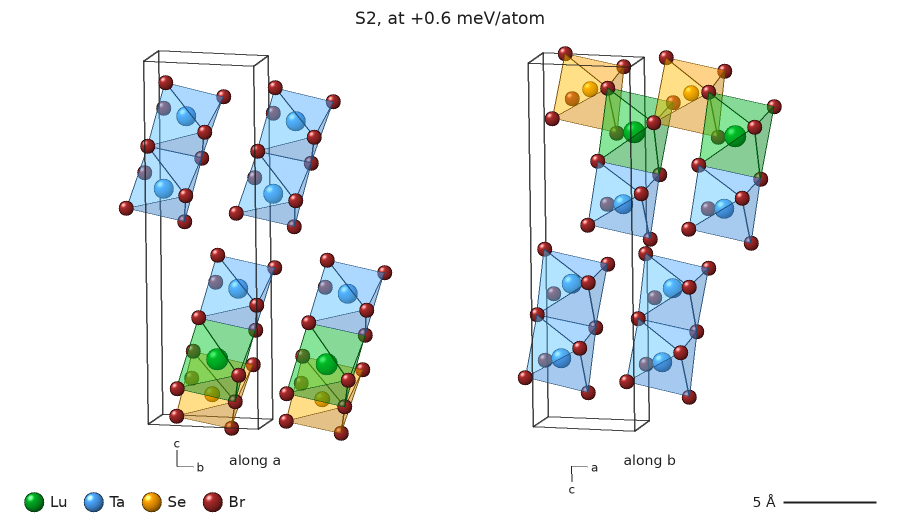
S2, at +0.6 meV/atom, seen along a (left) and along b (right), with its conventional cell outlined. Polyhedra are drawn round Lu, Ta and Se.

S3, with 54 atoms in the cell that was calculated:
P1; a 6.513, b 13.557, c 19.453, α 103.1, β 96.1, γ 95.6
Lu 0.667 0.414 0.218
Lu 0.565 0.869 0.171
Ta 0.291 0.313 0.613
Ta 0.390 0.512 0.812
Ta 0.769 0.607 0.411
Ta 0.393 0.856 0.657
Ta 0.487 0.056 0.857
Ta 0.661 0.063 0.365
Se 0.111 0.306 0.108
Se 0.010 0.762 0.060
Br 0.586 0.492 0.920
Br 0.877 0.422 0.347
Br 0.605 0.413 0.592
Br 0.593 0.874 0.789
Br 0.087 0.781 0.700
Br 0.562 0.598 0.280
Br 0.120 0.603 0.015
Br 0.000 0.497 0.172
Br 0.519 0.695 0.618
Br 0.071 0.678 0.365
Br 0.698 0.588 0.770
Br 0.445 0.411 0.086
Br 0.090 0.329 0.506
Br 0.452 0.506 0.429
Br 0.222 0.146 0.062
Br 0.966 0.593 0.520
Br 0.269 0.674 0.852
Br 0.324 0.310 0.243
Br 0.073 0.414 0.833
Br 0.188 0.495 0.682
Br 0.790 0.226 0.151
Br 0.534 0.224 0.406
Br 0.683 0.038 0.965
Br 0.776 0.880 0.301
Br 0.709 0.956 0.638
Br 0.493 0.331 0.744
Br 0.989 0.237 0.657
Br 0.456 0.052 0.234
Br 0.929 0.316 0.998
Br 0.825 0.771 0.951
Br 0.420 0.152 0.574
Br 0.964 0.137 0.320
Br 0.792 0.132 0.814
Br 0.341 0.867 0.039
Br 0.195 0.874 0.550
Br 0.346 0.960 0.382
Br 0.222 0.764 0.195
Br 0.858 0.049 0.474
Br 0.361 0.218 0.896
Br 0.893 0.954 0.125
Br 0.170 0.957 0.876
Br 0.288 0.038 0.725
Br 0.686 0.683 0.104
Br 0.645 0.768 0.453
Lu has 6 Br at 2.67–2.81 Å; Ta has 6 Br at 2.40–2.73 Å; Se has 4 or 6 Br at 2.36–2.82 Å (uncounted ones from 2.83).
Volume 30.56 Å³/atom. Energy +1.3 meV/atom.
By those neighbours, no two Lu share an anion; the Ta polyhedra share edges with one another and form isolated groups; no two Se share an anion. All the bonds between cations and anions together form isolated groups and chains.

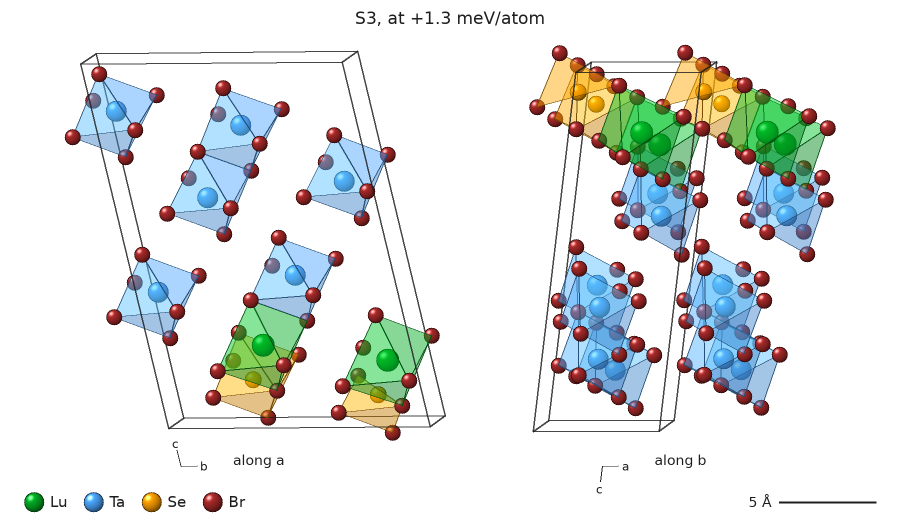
S3, at +1.3 meV/atom, seen along a (left) and along b (right), with its conventional cell outlined. Polyhedra are drawn round Lu, Ta and Se.

S4, with 54 atoms in the cell that was calculated:
P1; a 6.515, b 14.618, c 17.995, α 100.4, β 93.2, γ 99.3
Lu 0.640 0.438 0.240
Lu 0.598 0.848 0.148
Ta 0.323 0.290 0.590
Ta 0.420 0.489 0.790
Ta 0.743 0.631 0.434
Ta 0.368 0.880 0.680
Ta 0.458 0.081 0.879
Ta 0.698 0.039 0.343
Se 0.084 0.328 0.130
Se 0.043 0.739 0.038
Br 0.601 0.481 0.909
Br 0.832 0.456 0.381
Br 0.653 0.377 0.561
Br 0.553 0.909 0.822
Br 0.050 0.815 0.734
Br 0.548 0.610 0.292
Br 0.871 0.738 0.918
Br 0.990 0.508 0.184
Br 0.483 0.730 0.652
Br 0.057 0.690 0.376
Br 0.740 0.554 0.738
Br 0.433 0.421 0.097
Br 0.138 0.297 0.473
Br 0.410 0.544 0.462
Br 0.174 0.177 0.095
Br 0.927 0.626 0.553
Br 0.312 0.640 0.819
Br 0.286 0.341 0.276
Br 0.088 0.403 0.822
Br 0.234 0.462 0.649
Br 0.750 0.261 0.185
Br 0.591 0.191 0.373
Br 0.638 0.075 0.998
Br 0.791 0.867 0.289
Br 0.698 0.969 0.650
Br 0.509 0.318 0.733
Br 0.006 0.226 0.646
Br 0.502 0.020 0.201
Br 0.916 0.329 0.010
Br 0.942 0.921 0.090
Br 0.434 0.139 0.561
Br 0.014 0.099 0.287
Br 0.777 0.145 0.826
Br 0.389 0.829 0.005
Br 0.185 0.885 0.561
Br 0.367 0.950 0.371
Br 0.136 0.589 0.004
Br 0.880 0.037 0.463
Br 0.348 0.232 0.908
Br 0.242 0.755 0.185
Br 0.127 0.994 0.908
Br 0.275 0.051 0.737
Br 0.706 0.672 0.094
Br 0.638 0.783 0.465
Lu has 6 Br at 2.67–2.81 Å; Ta has 6 Br at 2.40–2.73 Å; Se has 4 or 6 Br at 2.35–2.83 Å (uncounted ones from 2.83).
Volume 30.68 Å³/atom. Energy +2.1 meV/atom.
By those neighbours, no two Lu share an anion; the Ta polyhedra share edges with one another and form isolated groups; no two Se share an anion. All the bonds between cations and anions together form isolated groups and chains.

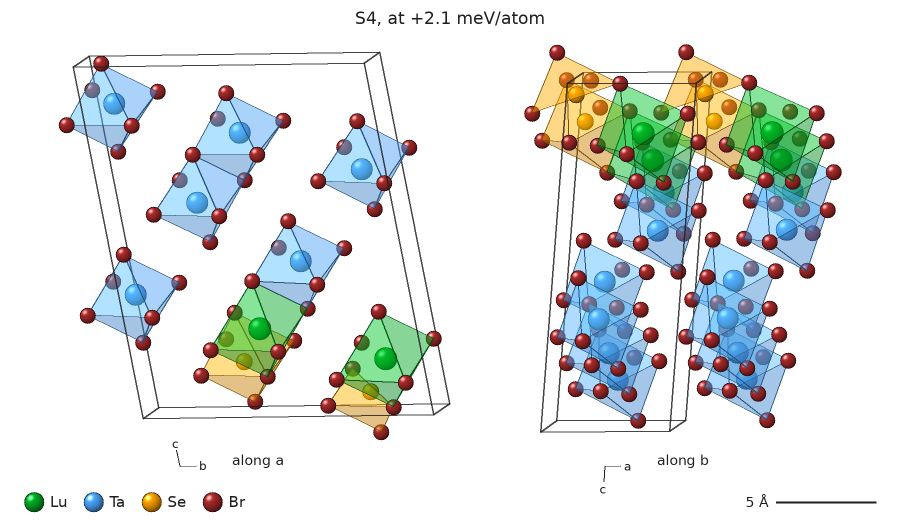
S4, at +2.1 meV/atom, seen along a (left) and along b (right), with its conventional cell outlined. Polyhedra are drawn round Lu, Ta and Se.

S5, with 54 atoms in the cell that was calculated:
Pc; a 17.624, b 7.486, c 12.570, α 90.0, β 90.7, γ 90.0
Lu 2a 0.821 0.597 0.999
Ta 2a 0.382 0.611 0.645
Ta 2a 0.182 0.891 0.589
Ta 2a 0.630 0.113 0.455
Se 2a 0.933 0.647 0.272
Br 2a 0.062 0.864 0.677
Br 2a 0.883 0.867 0.132
Br 2a 0.408 0.858 0.769
Br 2a 0.238 0.633 0.719
Br 2a 0.328 0.599 0.015
Br 2a 0.602 0.360 0.331
Br 2a 0.053 0.627 0.193
Br 2a 0.874 0.367 0.143
Br 2a 0.411 0.383 0.774
Br 2a 0.686 0.093 0.086
Br 2a 0.154 0.356 0.965
Br 2a 0.234 0.103 0.719
Br 2a 0.784 0.646 0.356
Br 2a 0.500 0.362 0.055
Br 2a 0.597 0.882 0.329
Br 2a 0.966 0.123 0.893
Br 2a 0.510 0.866 0.045
Br 2a 0.324 0.130 0.015
Br 2a 0.682 0.625 0.087
Br 2a 0.152 0.880 0.960
Br 2a 0.771 0.873 0.875
Br 2a 0.965 0.608 0.907
Lu has 6 Br at 2.63–2.83 Å; Ta has 6 Br at 2.40–2.73 Å; Se has 4 Br at 2.36–2.60 Å.
Volume 30.71 Å³/atom. Energy +2.3 meV/atom.
By those neighbours, no two Lu share an anion; the Ta polyhedra share edges with one another and form isolated groups; no two Se share an anion. All the bonds between cations and anions together form isolated groups and chains.

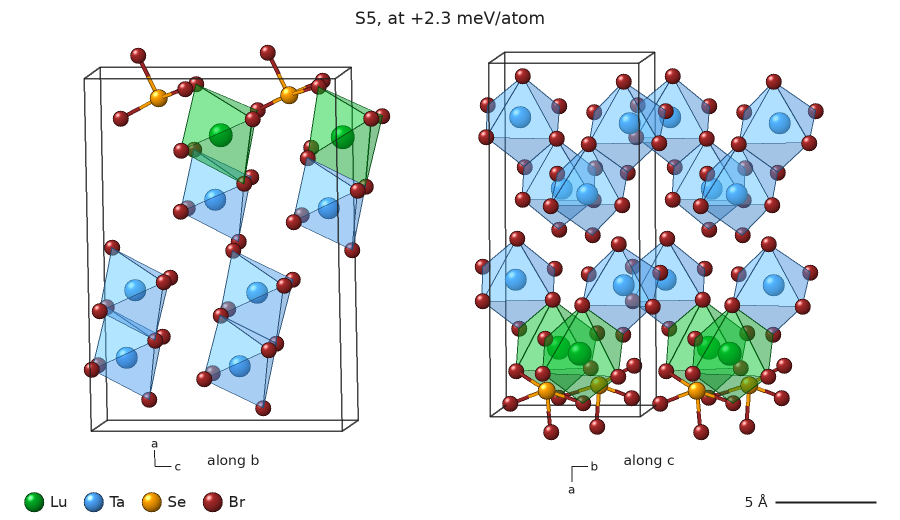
S5, at +2.3 meV/atom, seen along b (left) and along c (right), with its conventional cell outlined. Polyhedra are drawn round Lu and Ta.

S6, with 27 atoms in the cell that was calculated:
P1; a 6.508, b 6.535, c 19.928, α 89.1, β 83.7, γ 79.5
Lu 0.615 0.410 0.811
Ta 0.341 0.968 0.370
Ta 0.439 0.768 0.171
Ta 0.715 0.219 0.618
Se 0.060 0.514 0.922
Br 0.612 0.924 0.075
Br 0.801 0.531 0.693
Br 0.681 0.737 0.380
Br 0.521 0.072 0.249
Br 0.014 0.176 0.337
Br 0.532 0.097 0.737
Br 0.903 0.371 0.020
Br 0.974 0.188 0.846
Br 0.445 0.260 0.420
Br 0.041 0.017 0.653
Br 0.768 0.562 0.204
Br 0.419 0.272 0.932
Br 0.166 0.815 0.466
Br 0.374 0.450 0.611
Br 0.145 0.797 0.979
Br 0.888 0.368 0.521
Br 0.339 0.475 0.121
Br 0.246 0.658 0.800
Br 0.098 0.998 0.161
Br 0.259 0.664 0.292
Br 0.711 0.726 0.890
Br 0.614 0.930 0.565
Lu has 6 Br at 2.67–2.81 Å; Ta has 6 Br at 2.40–2.72 Å; Se has 6 Br at 2.36–2.82 Å.
Volume 30.68 Å³/atom. Energy +2.6 meV/atom.
By those neighbours, no two Lu share an anion; the Ta polyhedra share edges with one another and form isolated groups; no two Se share an anion. All the bonds between cations and anions together form isolated groups and chains.

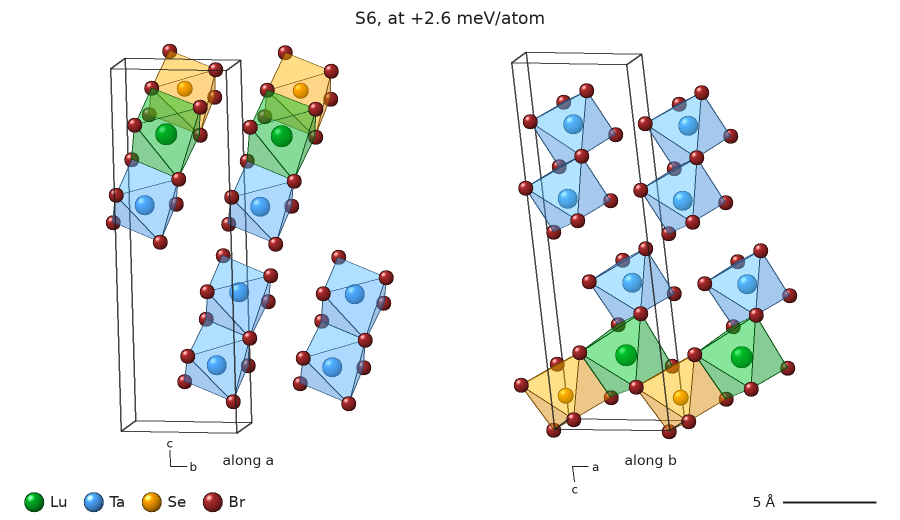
S6, at +2.6 meV/atom, seen along a (left) and along b (right), with its conventional cell outlined. Polyhedra are drawn round Lu, Ta and Se.

S7, with 54 atoms in the cell that was calculated:
P1; a 6.139, b 6.497, c 41.379, α 90.0, β 90.0, γ 90.0
Lu 0.248 0.353 0.596
Lu 0.751 0.849 0.096
Ta 0.249 0.850 0.816
Ta 0.250 0.849 0.916
Ta 0.248 0.352 0.692
Ta 0.749 0.350 0.316
Ta 0.749 0.352 0.416
Ta 0.750 0.849 0.192
Se 0.249 0.853 0.541
Se 0.751 0.349 0.040
Br 0.495 0.018 0.953
Br 0.992 0.683 0.590
Br 0.496 0.019 0.780
Br 0.014 0.153 0.911
Br 0.021 0.692 0.866
Br 0.008 0.188 0.644
Br 0.004 0.175 0.546
Br 0.017 0.699 0.502
Br 0.014 0.155 0.823
Br 0.016 0.657 0.686
Br 0.005 0.680 0.953
Br 0.477 0.008 0.866
Br 0.493 0.532 0.546
Br 0.002 0.682 0.780
Br 0.493 0.517 0.730
Br 0.480 0.007 0.502
Br 0.004 0.186 0.730
Br 0.484 0.546 0.822
Br 0.489 0.518 0.644
Br 0.481 0.047 0.686
Br 0.486 0.545 0.910
Br 0.505 0.023 0.590
Br 0.985 0.656 0.410
Br 0.007 0.179 0.090
Br 0.984 0.654 0.322
Br 0.504 0.521 0.453
Br 0.514 0.046 0.323
Br 0.509 0.013 0.144
Br 0.494 0.519 0.090
Br 0.507 0.027 0.046
Br 0.521 0.509 0.366
Br 0.982 0.154 0.186
Br 0.513 0.048 0.411
Br 0.977 0.193 0.366
Br 0.983 0.195 0.002
Br 0.502 0.518 0.280
Br 0.994 0.683 0.230
Br 0.520 0.502 0.002
Br 0.505 0.014 0.230
Br 0.996 0.180 0.280
Br 0.991 0.684 0.144
Br 0.517 0.544 0.186
Br 0.994 0.184 0.453
Br 0.995 0.670 0.046
Lu has 6 Br at 2.67–2.80 Å; Ta has 6 Br at 2.41–2.72 Å; Se has 6 Br at 2.37–2.82 Å.
Volume 30.56 Å³/atom. Energy +2.8 meV/atom.
By those neighbours, no two Lu share an anion; the Ta polyhedra share edges with one another and form isolated groups; no two Se share an anion. All the bonds between cations and anions together form isolated groups and chains.

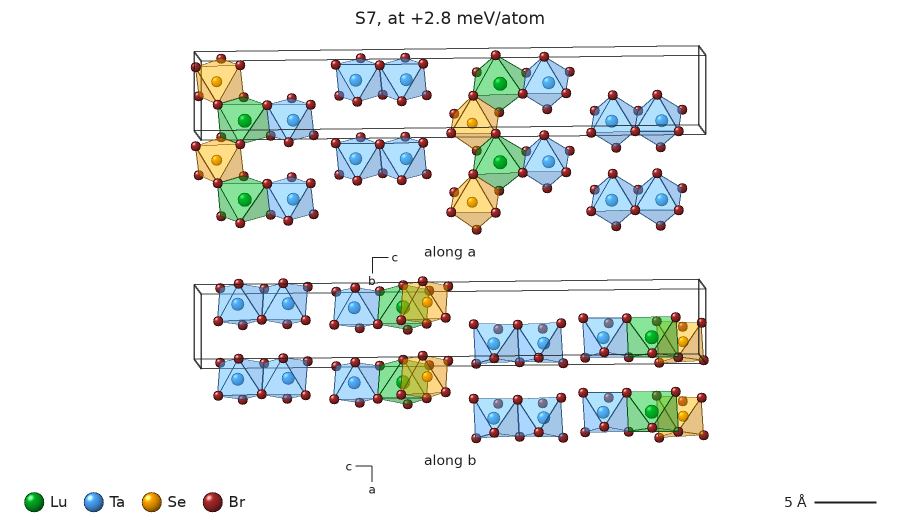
S7, at +2.8 meV/atom, seen along a (above) and along b (below), with its conventional cell outlined. Polyhedra are drawn round Lu, Ta and Se.

S8, with 54 atoms in the cell that was calculated:
P1; a 6.140, b 6.496, c 41.383, α 90.0, β 90.0, γ 90.7
Lu 0.635 0.352 0.596
Lu 0.632 0.851 0.096
Ta 0.637 0.852 0.817
Ta 0.637 0.852 0.917
Ta 0.635 0.352 0.693
Ta 0.132 0.353 0.317
Ta 0.133 0.353 0.417
Ta 0.630 0.852 0.193
Se 0.634 0.852 0.541
Se 0.633 0.351 0.041
Br 0.887 0.019 0.953
Br 0.378 0.679 0.591
Br 0.884 0.022 0.780
Br 0.406 0.156 0.911
Br 0.407 0.693 0.867
Br 0.393 0.185 0.644
Br 0.391 0.171 0.546
Br 0.402 0.697 0.502
Br 0.404 0.155 0.823
Br 0.405 0.655 0.686
Br 0.386 0.685 0.953
Br 0.866 0.010 0.867
Br 0.878 0.533 0.546
Br 0.388 0.681 0.780
Br 0.882 0.519 0.730
Br 0.866 0.008 0.502
Br 0.390 0.184 0.730
Br 0.870 0.549 0.823
Br 0.877 0.519 0.644
Br 0.866 0.048 0.686
Br 0.868 0.547 0.911
Br 0.891 0.025 0.591
Br 0.372 0.658 0.411
Br 0.376 0.179 0.091
Br 0.889 0.522 0.280
Br 0.890 0.521 0.454
Br 0.359 0.195 0.367
Br 0.389 0.685 0.145
Br 0.390 0.671 0.046
Br 0.401 0.196 0.002
Br 0.906 0.511 0.367
Br 0.399 0.155 0.186
Br 0.894 0.048 0.411
Br 0.372 0.657 0.323
Br 0.876 0.032 0.047
Br 0.893 0.048 0.323
Br 0.873 0.020 0.231
Br 0.867 0.507 0.003
Br 0.386 0.684 0.231
Br 0.375 0.183 0.280
Br 0.873 0.019 0.145
Br 0.862 0.549 0.187
Br 0.376 0.184 0.454
Br 0.889 0.524 0.091
Lu has 6 Br at 2.67–2.80 Å; Ta has 6 Br at 2.41–2.72 Å; Se has 6 Br at 2.37–2.82 Å.
Volume 30.56 Å³/atom. Energy +3.0 meV/atom.
By those neighbours, no two Lu share an anion; the Ta polyhedra share edges with one another and form isolated groups; no two Se share an anion. All the bonds between cations and anions together form isolated groups and chains.

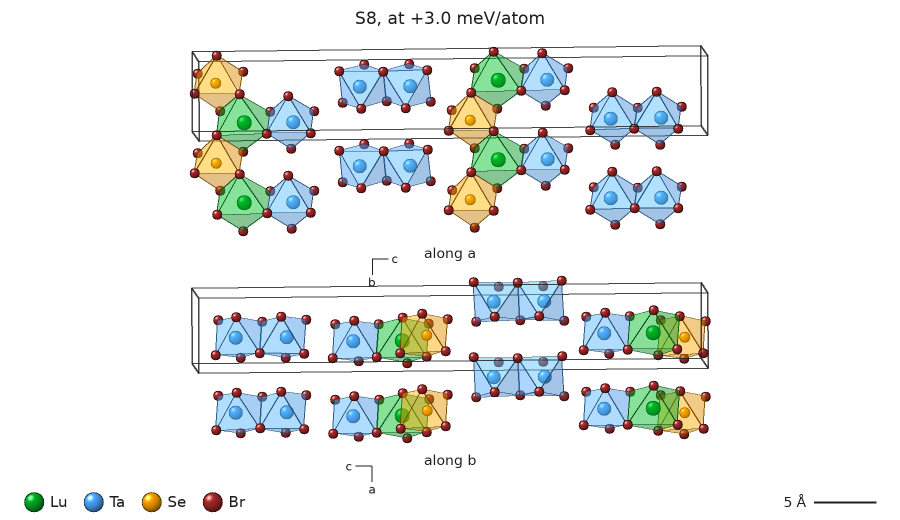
S8, at +3.0 meV/atom, seen along a (above) and along b (below), with its conventional cell outlined. Polyhedra are drawn round Lu, Ta and Se.

S9, with 27 atoms in the cell that was calculated:
P1; a 6.476, b 6.523, c 20.973, α 87.2, β 81.1, γ 71.1
Lu 0.013 0.352 0.806
Ta 0.731 0.354 0.365
Ta 0.832 0.354 0.165
Ta 0.108 0.353 0.613
Se 0.958 0.852 0.916
Br 0.615 0.595 0.092
Br 0.263 0.602 0.817
Br 0.446 0.602 0.438
Br 0.052 0.590 0.177
Br 0.014 0.126 0.265
Br 0.305 0.113 0.710
Br 0.208 0.094 0.905
Br 0.154 0.626 0.994
Br 0.968 0.585 0.353
Br 0.331 0.583 0.626
Br 0.123 0.112 0.092
Br 0.550 0.582 0.265
Br 0.719 0.610 0.905
Br 0.943 0.106 0.438
Br 0.390 0.108 0.538
Br 0.685 0.080 0.994
Br 0.900 0.597 0.538
Br 0.506 0.124 0.352
Br 0.816 0.591 0.710
Br 0.872 0.122 0.626
Br 0.600 0.118 0.176
Br 0.752 0.101 0.817
Lu has 6 Br at 2.68–2.79 Å; Ta has 6 Br at 2.41–2.72 Å; Se has 6 Br at 2.37–2.80 Å.
Volume 30.68 Å³/atom. Energy +3.4 meV/atom.
By those neighbours, no two Lu share an anion; the Ta polyhedra share edges with one another and form isolated groups; no two Se share an anion. All the bonds between cations and anions together form isolated groups and chains.

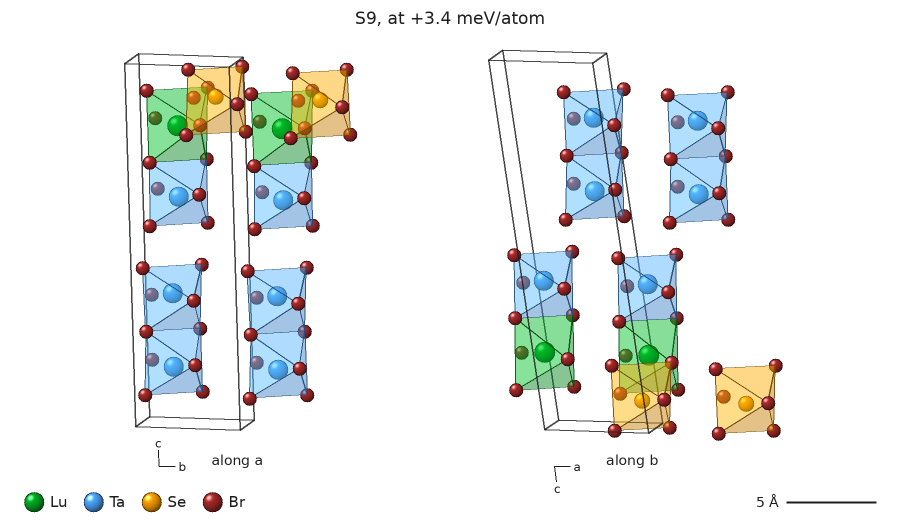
S9, at +3.4 meV/atom, seen along a (left) and along b (right), with its conventional cell outlined. Polyhedra are drawn round Lu, Ta and Se.

S10, with 27 atoms in the cell that was calculated:
P1; a 6.497, b 6.508, c 20.972, α 87.1, β 81.1, γ 71.0
Lu 0.415 0.948 0.806
Ta 0.638 0.444 0.365
Ta 0.736 0.446 0.165
Ta 0.513 0.945 0.612
Se 0.360 0.449 0.916
Br 0.529 0.700 0.092
Br 0.664 0.199 0.817
Br 0.352 0.690 0.438
Br 0.966 0.672 0.177
Br 0.917 0.214 0.264
Br 0.708 0.708 0.710
Br 0.610 0.690 0.905
Br 0.553 0.218 0.993
Br 0.874 0.674 0.353
Br 0.733 0.179 0.626
Br 0.016 0.193 0.091
Br 0.458 0.675 0.265
Br 0.120 0.208 0.905
Br 0.851 0.196 0.437
Br 0.798 0.702 0.538
Br 0.088 0.679 0.993
Br 0.304 0.187 0.537
Br 0.414 0.212 0.352
Br 0.220 0.186 0.710
Br 0.279 0.712 0.626
Br 0.496 0.220 0.176
Br 0.154 0.699 0.817
Lu has 6 Br at 2.68–2.80 Å; Ta has 6 Br at 2.41–2.72 Å; Se has 6 Br at 2.37–2.80 Å.
Volume 30.69 Å³/atom. Energy +3.4 meV/atom.
By those neighbours, no two Lu share an anion; the Ta polyhedra share edges with one another and form isolated groups; no two Se share an anion. All the bonds between cations and anions together form isolated groups and chains.

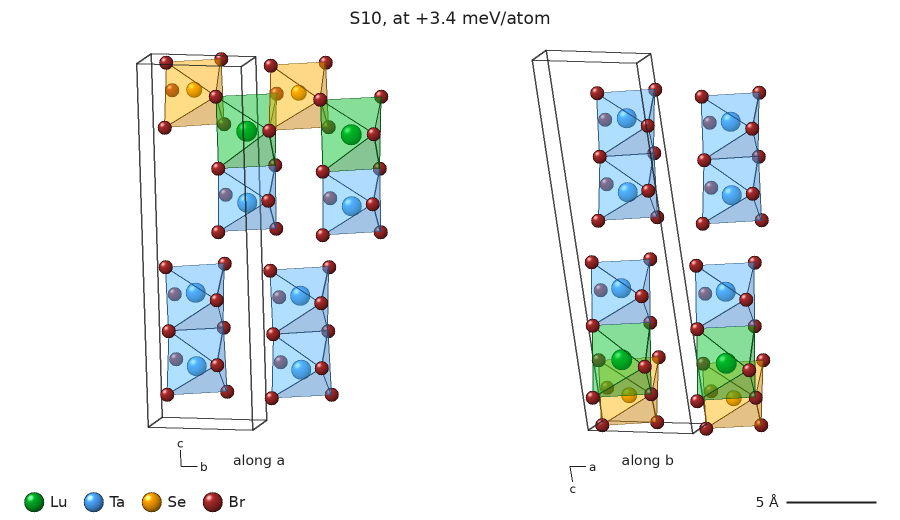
S10, at +3.4 meV/atom, seen along a (left) and along b (right), with its conventional cell outlined. Polyhedra are drawn round Lu, Ta and Se.

S11, with 27 atoms in the cell that was calculated:
P1; a 6.525, b 7.501, c 18.428, α 95.8, β 96.8, γ 107.7
Lu 0.766 0.179 0.811
Ta 0.474 0.268 0.370
Ta 0.497 0.946 0.176
Ta 0.582 0.818 0.621
Se 0.370 0.380 0.920
Br 0.747 0.246 0.151
Br 0.049 0.020 0.873
Br 0.703 0.053 0.317
Br 0.267 0.161 0.228
Br 0.230 0.443 0.393
Br 0.471 0.837 0.758
Br 0.260 0.377 0.038
Br 0.084 0.527 0.865
Br 0.724 0.530 0.321
Br 0.863 0.694 0.675
Br 0.743 0.773 0.152
Br 0.479 0.356 0.776
Br 0.704 0.330 0.488
Br 0.332 0.997 0.595
Br 0.643 0.678 0.949
Br 0.715 0.842 0.505
Br 0.248 0.683 0.224
Br 0.880 0.165 0.675
Br 0.264 0.884 0.058
Br 0.224 0.969 0.394
Br 0.635 0.195 0.950
Br 0.304 0.513 0.592
Lu has 6 Br at 2.66–2.80 Å; Ta has 6 Br at 2.40–2.74 Å; Se has 5 Br at 2.36–2.82 Å (uncounted ones from 2.84).
Volume 31.26 Å³/atom. Energy +6.6 meV/atom.
By those neighbours, no two Lu share an anion; the Ta polyhedra share edges with one another and form isolated groups; no two Se share an anion. All the bonds between cations and anions together form isolated groups and chains.

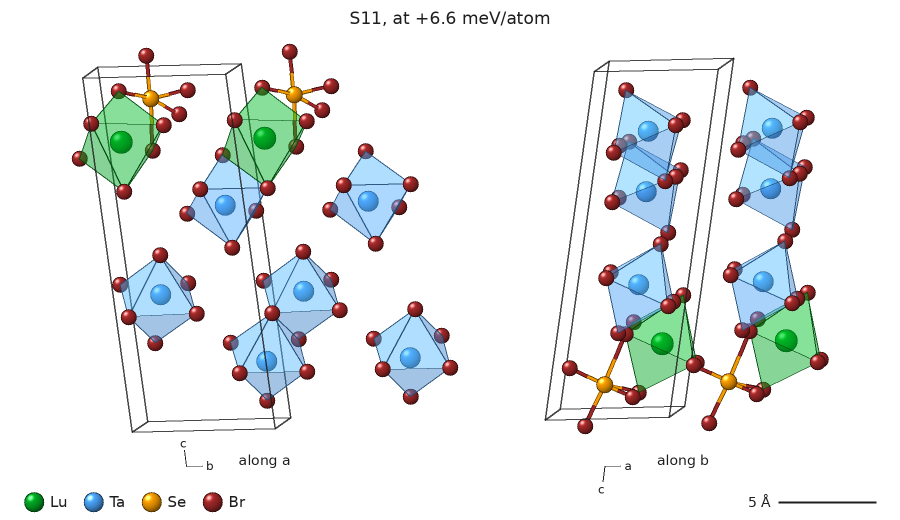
S11, at +6.6 meV/atom, seen along a (left) and along b (right), with its conventional cell outlined. Polyhedra are drawn round Lu and Ta.

S12, with 27 atoms in the cell that was calculated:
P1; a 6.577, b 11.315, c 12.332, α 113.4, β 95.2, γ 94.7
Lu 0.505 0.810 0.395
Ta 0.029 0.488 0.979
Ta 0.699 0.066 0.260
Ta 0.412 0.978 0.752
Se 0.287 0.555 0.539
Br 0.446 0.394 0.569
Br 0.109 0.439 0.350
Br 0.643 0.612 0.427
Br 0.193 0.814 0.535
Br 0.557 0.250 0.245
Br 0.708 0.978 0.620
Br 0.391 0.034 0.380
Br 0.829 0.861 0.294
Br 0.283 0.148 0.702
Br 0.484 0.904 0.084
Br 0.546 0.776 0.757
Br 0.890 0.195 0.462
Br 0.114 0.940 0.840
Br 0.021 0.562 0.652
Br 0.997 0.071 0.160
Br 0.638 0.119 0.926
Br 0.181 0.320 0.033
Br 0.760 0.485 0.106
Br 0.348 0.523 0.900
Br 0.834 0.339 0.792
Br 0.251 0.667 0.200
Br 0.917 0.686 0.966
Lu has 6 Br at 2.63–2.79 Å; Ta has 6 Br at 2.38–2.84 Å; Se has 3 Br at 2.30–2.33 Å.
Volume 30.82 Å³/atom. Energy +7.3 meV/atom.
By those neighbours, no two Lu share an anion; no two Ta share an anion; no two Se share an anion. All the bonds between cations and anions together form isolated groups.

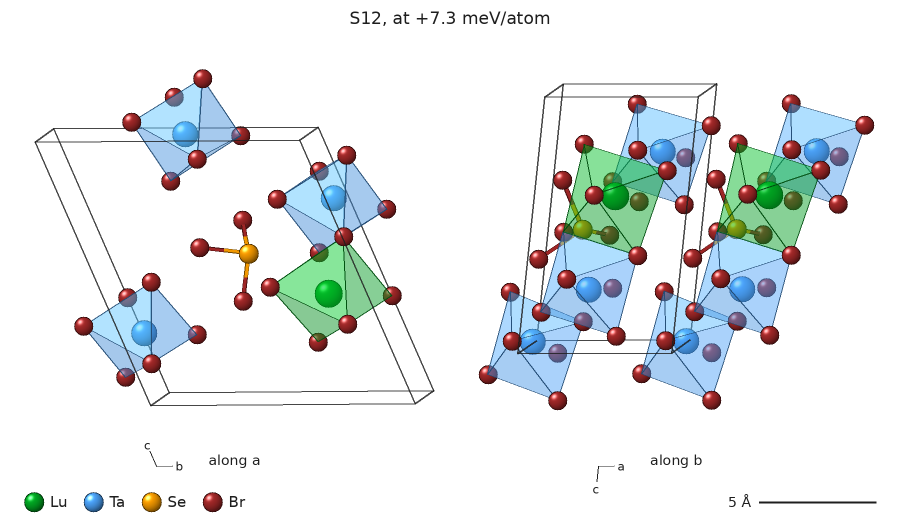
S12, at +7.3 meV/atom, seen along a (left) and along b (right), with its conventional cell outlined. Polyhedra are drawn round Lu and Ta.

S13, with 54 atoms in the cell that was calculated:
P1; a 6.101, b 6.510, c 41.274, α 90.0, β 90.0, γ 89.2
Lu 0.318 0.650 0.404
Lu 0.317 0.149 0.905
Ta 0.819 0.149 0.183
Ta 0.319 0.148 0.086
Ta 0.319 0.649 0.307
Ta 0.817 0.652 0.684
Ta 0.817 0.651 0.584
Ta 0.317 0.151 0.808
Se 0.318 0.150 0.460
Se 0.318 0.649 0.961
Br 0.569 0.991 0.048
Br 0.061 0.323 0.409
Br 0.576 0.990 0.221
Br 0.100 0.840 0.092
Br 0.068 0.315 0.134
Br 0.087 0.346 0.314
Br 0.074 0.832 0.454
Br 0.084 0.306 0.499
Br 0.571 0.982 0.134
Br 0.565 0.482 0.270
Br 0.069 0.306 0.048
Br 0.046 0.839 0.176
Br 0.562 0.469 0.454
Br 0.593 0.458 0.176
Br 0.550 0.952 0.314
Br 0.552 0.995 0.499
Br 0.073 0.815 0.269
Br 0.063 0.307 0.221
Br 0.562 0.482 0.356
Br 0.075 0.816 0.356
Br 0.539 0.457 0.092
Br 0.575 0.978 0.409
Br 0.057 0.346 0.590
Br 0.060 0.822 0.910
Br 0.057 0.347 0.678
Br 0.573 0.483 0.547
Br 0.577 0.957 0.678
Br 0.074 0.317 0.857
Br 0.073 0.330 0.955
Br 0.083 0.804 0.000
Br 0.589 0.494 0.634
Br 0.085 0.849 0.815
Br 0.577 0.956 0.590
Br 0.045 0.809 0.634
Br 0.561 0.968 0.955
Br 0.572 0.484 0.721
Br 0.562 0.985 0.770
Br 0.552 0.494 0.999
Br 0.071 0.319 0.771
Br 0.062 0.821 0.721
Br 0.560 0.984 0.857
Br 0.549 0.454 0.815
Br 0.061 0.818 0.547
Br 0.574 0.476 0.910
Lu has 6 Br at 2.67–2.80 Å; Ta has 6 Br at 2.41–2.75 Å; Se has 6 Br at 2.37–2.82 Å.
Volume 30.35 Å³/atom. Energy +8.2 meV/atom.
By those neighbours, no two Lu share an anion; the Ta polyhedra share corners and edges with one another and form isolated groups and chains; no two Se share an anion. All the bonds between cations and anions together form isolated groups and chains.

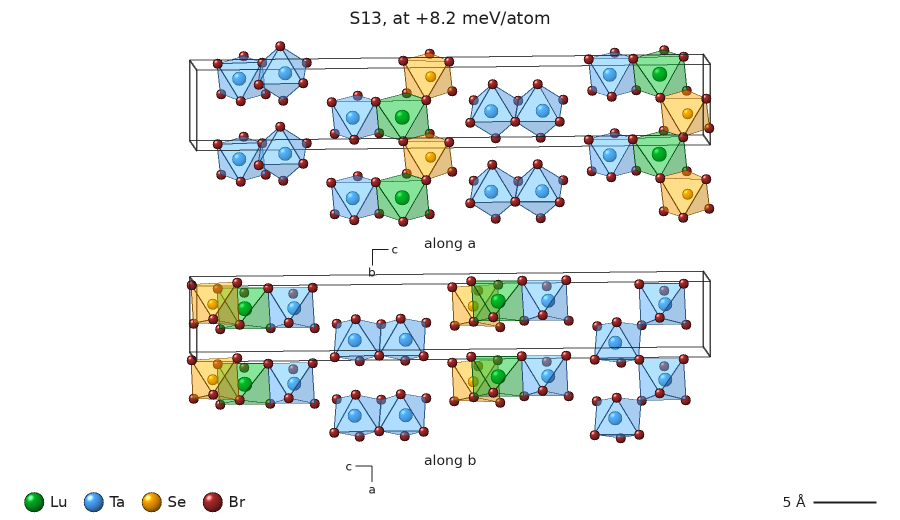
S13, at +8.2 meV/atom, seen along a (above) and along b (below), with its conventional cell outlined. Polyhedra are drawn round Lu, Ta and Se.

S14, with 54 atoms in the cell that was calculated:
P1; a 6.432, b 6.507, c 41.857, α 89.0, β 86.6, γ 75.7
Lu 0.263 0.347 0.403
Lu 0.459 0.855 0.906
Ta 0.349 0.851 0.183
Ta 0.389 0.852 0.084
Ta 0.301 0.349 0.306
Ta 0.925 0.328 0.681
Ta 0.783 0.373 0.586
Ta 0.502 0.852 0.810
Se 0.237 0.848 0.457
Se 0.438 0.354 0.961
Br 0.154 0.076 0.048
Br 0.516 0.613 0.408
Br 0.090 0.079 0.220
Br 0.611 0.105 0.090
Br 0.596 0.641 0.134
Br 0.521 0.126 0.355
Br 0.481 0.108 0.452
Br 0.447 0.645 0.497
Br 0.580 0.100 0.177
Br 0.526 0.597 0.313
Br 0.652 0.630 0.048
Br 0.142 0.062 0.134
Br 0.999 0.587 0.451
Br 0.580 0.623 0.220
Br 0.074 0.574 0.269
Br 0.989 0.054 0.495
Br 0.557 0.125 0.269
Br 0.123 0.602 0.177
Br 0.043 0.569 0.355
Br 0.071 0.100 0.313
Br 0.161 0.599 0.090
Br 0.005 0.080 0.408
Br 0.542 0.714 0.601
Br 0.711 0.122 0.912
Br 0.668 0.677 0.686
Br 0.954 0.527 0.542
Br 0.163 0.986 0.665
Br 0.721 0.635 0.859
Br 0.682 0.613 0.955
Br 0.653 0.144 0.999
Br 0.060 0.475 0.625
Br 0.719 0.108 0.818
Br 0.039 0.024 0.582
Br 0.645 0.228 0.642
Br 0.198 0.094 0.955
Br 0.197 0.450 0.707
Br 0.274 0.068 0.772
Br 0.193 0.562 0.999
Br 0.767 0.635 0.774
Br 0.757 0.173 0.725
Br 0.238 0.072 0.858
Br 0.277 0.599 0.817
Br 0.515 0.250 0.559
Br 0.203 0.586 0.912
Lu has 6 Br at 2.68–2.80 Å; Ta has 6 Br at 2.41–2.72 Å; Se has 6 Br at 2.36–2.82 Å.
Volume 31.38 Å³/atom. Energy +8.5 meV/atom.
By those neighbours, no two Lu share an anion; the Ta polyhedra share edges with one another and form isolated groups; no two Se share an anion. All the bonds between cations and anions together form isolated groups and chains.

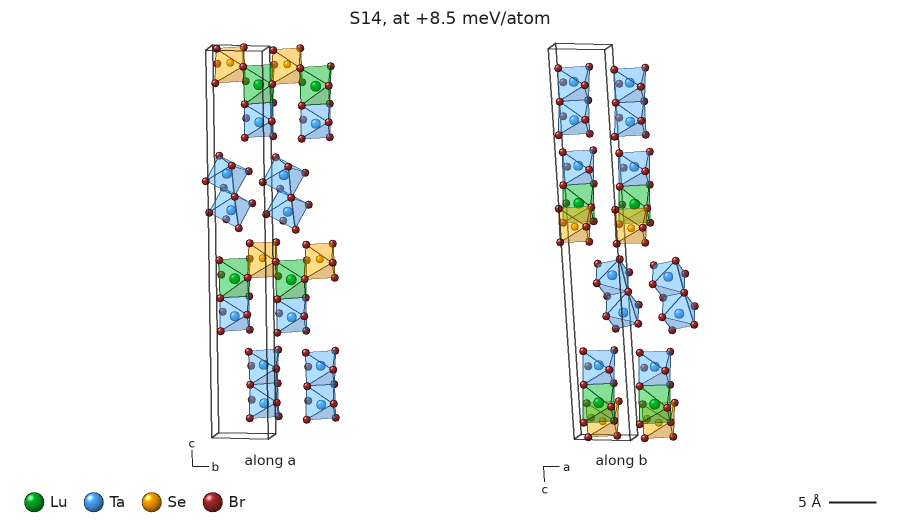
S14, at +8.5 meV/atom, seen along a (left) and along b (right), with its conventional cell outlined. Polyhedra are drawn round Lu, Ta and Se.

S15, with 54 atoms in the cell that was calculated:
P1; a 6.095, b 6.513, c 41.316, α 90.0, β 90.0, γ 89.5
Lu 0.836 0.645 0.596
Lu 0.337 0.148 0.096
Ta 0.837 0.147 0.817
Ta 0.837 0.148 0.917
Ta 0.837 0.646 0.693
Ta 0.334 0.648 0.318
Ta 0.834 0.646 0.415
Ta 0.336 0.149 0.193
Se 0.836 0.145 0.540
Se 0.337 0.648 0.041
Br 0.592 0.981 0.954
Br 0.093 0.312 0.590
Br 0.590 0.979 0.780
Br 0.075 0.844 0.911
Br 0.066 0.305 0.867
Br 0.078 0.809 0.644
Br 0.081 0.821 0.546
Br 0.069 0.296 0.502
Br 0.075 0.842 0.823
Br 0.071 0.339 0.686
Br 0.082 0.316 0.954
Br 0.608 0.991 0.867
Br 0.590 0.468 0.546
Br 0.085 0.314 0.780
Br 0.591 0.482 0.730
Br 0.601 0.994 0.502
Br 0.082 0.810 0.730
Br 0.600 0.452 0.823
Br 0.595 0.482 0.644
Br 0.602 0.951 0.686
Br 0.598 0.453 0.911
Br 0.579 0.977 0.591
Br 0.587 0.491 0.453
Br 0.080 0.820 0.091
Br 0.113 0.340 0.325
Br 0.083 0.800 0.453
Br 0.557 0.956 0.325
Br 0.580 0.983 0.145
Br 0.594 0.477 0.091
Br 0.582 0.968 0.046
Br 0.059 0.335 0.409
Br 0.105 0.844 0.187
Br 0.084 0.814 0.367
Br 0.587 0.480 0.367
Br 0.104 0.803 0.002
Br 0.583 0.489 0.280
Br 0.089 0.313 0.231
Br 0.571 0.494 0.002
Br 0.583 0.984 0.231
Br 0.087 0.808 0.280
Br 0.093 0.314 0.145
Br 0.568 0.453 0.187
Br 0.611 0.957 0.409
Br 0.093 0.328 0.046
Lu has 6 Br at 2.67–2.80 Å; Ta has 6 Br at 2.41–2.75 Å; Se has 6 Br at 2.37–2.82 Å.
Volume 30.37 Å³/atom. Energy +8.7 meV/atom.
By those neighbours, no two Lu share an anion; the Ta polyhedra share corners and edges with one another and form isolated groups and chains; no two Se share an anion. All the bonds between cations and anions together form isolated groups and chains.

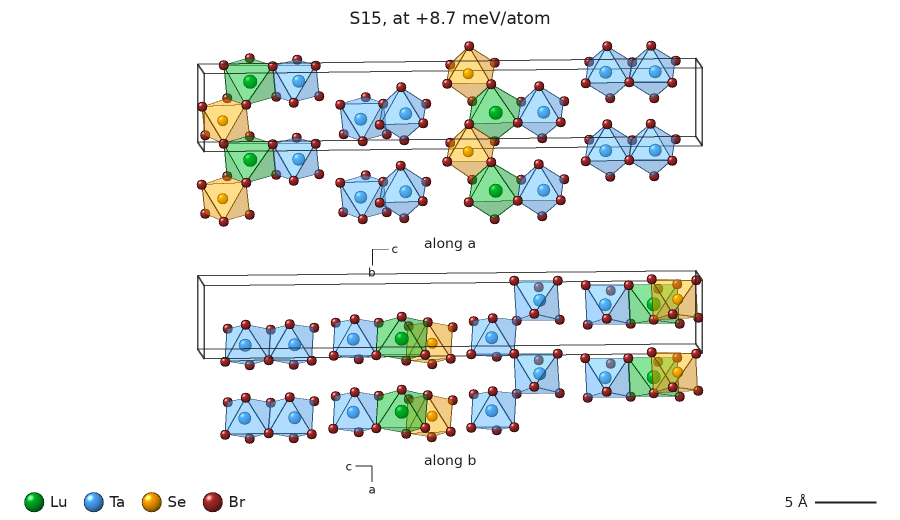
S15, at +8.7 meV/atom, seen along a (above) and along b (below), with its conventional cell outlined. Polyhedra are drawn round Lu, Ta and Se.

S16, with 27 atoms in the cell that was calculated:
P1; a 6.642, b 7.129, c 20.137, α 91.1, β 98.3, γ 117.2
Lu 0.490 0.442 0.216
Ta 0.860 0.294 0.628
Ta 0.890 0.163 0.828
Ta 0.325 0.481 0.383
Se 0.047 0.776 0.078
Br 0.182 0.354 0.924
Br 0.928 0.697 0.209
Br 0.144 0.584 0.580
Br 0.697 0.384 0.836
Br 0.608 0.005 0.707
Br 0.477 0.097 0.161
Br 0.862 0.985 0.068
Br 0.741 0.458 0.025
Br 0.673 0.499 0.662
Br 0.132 0.690 0.398
Br 0.612 0.872 0.878
Br 0.142 0.449 0.749
Br 0.308 0.535 0.106
Br 0.567 0.110 0.531
Br 0.077 0.178 0.435
Br 0.225 0.880 0.981
Br 0.629 0.643 0.479
Br 0.047 0.068 0.618
Br 0.566 0.775 0.309
Br 0.554 0.288 0.344
Br 0.077 0.956 0.796
Br 0.069 0.291 0.266
Lu has 6 Br at 2.62–2.87 Å; Ta has 6 Br at 2.40–2.72 Å; Se has 3 Br at 2.32–2.37 Å.
Volume 30.95 Å³/atom. Energy +8.8 meV/atom.
By those neighbours, no two Lu share an anion; the Ta polyhedra share edges with one another and form isolated groups; no two Se share an anion. All the bonds between cations and anions together form isolated groups.

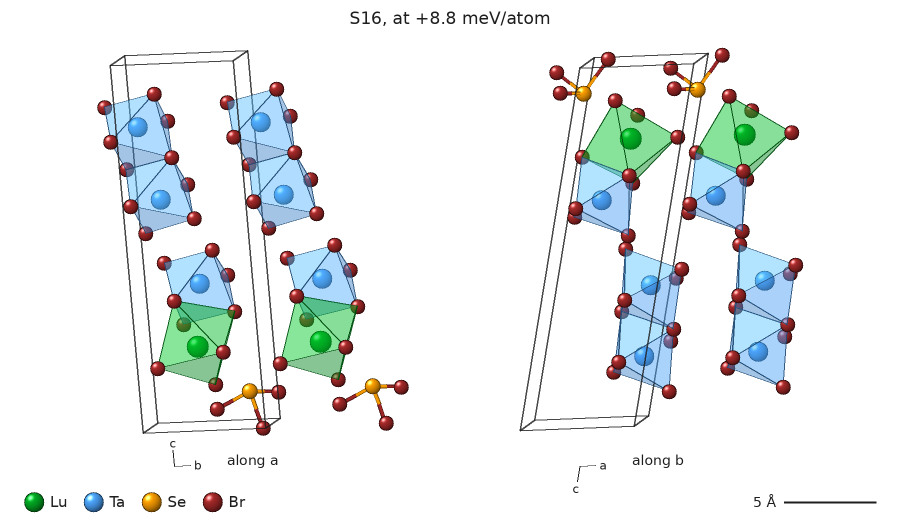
S16, at +8.8 meV/atom, seen along a (left) and along b (right), with its conventional cell outlined. Polyhedra are drawn round Lu and Ta.

S17, with 27 atoms in the cell that was calculated:
P1; a 6.683, b 7.139, c 19.928, α 82.6, β 89.2, γ 62.6
Lu 0.738 0.057 0.220
Ta 0.574 0.399 0.635
Ta 0.688 0.112 0.835
Ta 0.504 0.002 0.387
Se 0.353 0.742 0.081
Br 0.465 0.223 0.931
Br 0.747 0.410 0.165
Br 0.258 0.730 0.588
Br 0.478 0.934 0.799
Br 0.883 0.051 0.714
Br 0.775 0.714 0.314
Br 0.171 0.535 0.073
Br 0.572 0.647 0.985
Br 0.381 0.183 0.624
Br 0.300 0.797 0.402
Br 0.004 0.784 0.884
Br 0.382 0.462 0.756
Br 0.602 0.977 0.109
Br 0.786 0.291 0.536
Br 0.761 0.823 0.486
Br 0.067 0.065 0.028
Br 0.244 0.305 0.439
Br 0.790 0.574 0.670
Br 0.297 0.205 0.270
Br 0.750 0.194 0.348
Br 0.881 0.329 0.849
Br 0.178 0.805 0.214
Lu has 6 Br at 2.62–2.87 Å; Ta has 6 Br at 2.39–2.72 Å; Se has 3 Br at 2.33–2.37 Å.
Volume 30.97 Å³/atom. Energy +8.9 meV/atom.
By those neighbours, no two Lu share an anion; the Ta polyhedra share edges with one another and form isolated groups; no two Se share an anion. All the bonds between cations and anions together form isolated groups.

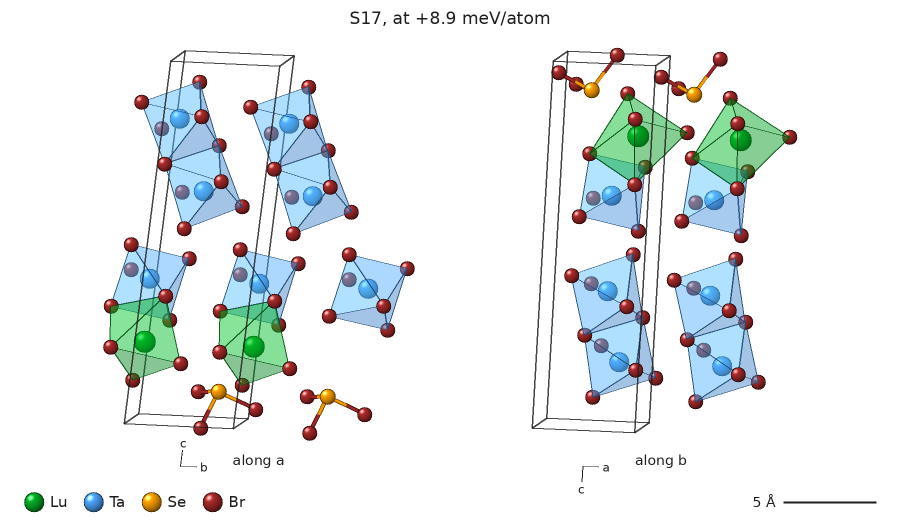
S17, at +8.9 meV/atom, seen along a (left) and along b (right), with its conventional cell outlined. Polyhedra are drawn round Lu and Ta.

S18, with 27 atoms in the cell that was calculated:
P1; a 6.157, b 6.458, c 21.541, α 89.6, β 81.9, γ 87.3
Lu 0.454 0.704 0.815
Ta 0.686 0.702 0.358
Ta 0.782 0.703 0.165
Ta 0.547 0.704 0.627
Se 0.400 0.204 0.923
Br 0.027 0.397 0.176
Br 0.741 0.528 0.722
Br 0.517 0.541 0.261
Br 0.526 0.009 0.176
Br 0.421 0.521 0.429
Br 0.260 0.880 0.722
Br 0.596 0.041 0.999
Br 0.191 0.384 0.826
Br 0.949 0.401 0.347
Br 0.307 0.410 0.640
Br 0.582 0.533 0.093
Br 0.163 0.891 0.913
Br 0.882 0.883 0.429
Br 0.775 0.998 0.640
Br 0.130 0.365 0.999
Br 0.824 0.519 0.555
Br 0.053 0.873 0.093
Br 0.705 0.024 0.826
Br 0.952 0.863 0.261
Br 0.435 0.004 0.347
Br 0.647 0.516 0.913
Br 0.343 0.888 0.555
Lu has 6 Br at 2.67–2.80 Å; Ta has 6 Br at 2.41–2.72 Å; Se has 6 Br at 2.37–2.82 Å.
Volume 31.37 Å³/atom. Energy +9.0 meV/atom.
By those neighbours, no two Lu share an anion; the Ta polyhedra share edges with one another and form isolated groups; no two Se share an anion. All the bonds between cations and anions together form isolated groups and chains.

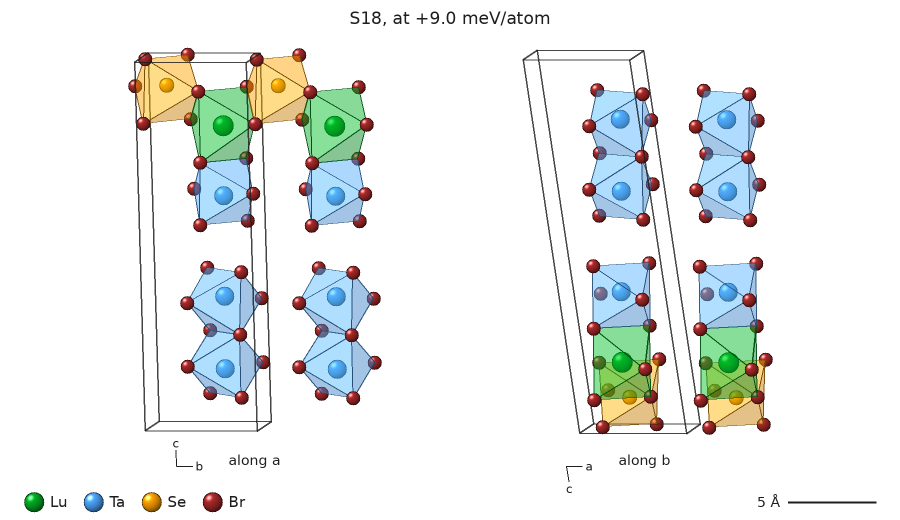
S18, at +9.0 meV/atom, seen along a (left) and along b (right), with its conventional cell outlined. Polyhedra are drawn round Lu, Ta and Se.

S19, with 54 atoms in the cell that was calculated:
P1; a 6.439, b 6.537, c 42.165, α 86.1, β 88.3, γ 73.7
Lu 0.160 0.414 0.600
Lu 0.632 0.199 0.093
Ta 0.146 0.823 0.817
Ta 0.141 0.779 0.916
Ta 0.153 0.375 0.695
Ta 0.685 0.256 0.321
Ta 0.625 0.401 0.416
Ta 0.628 0.155 0.188
Se 0.164 0.937 0.546
Se 0.635 0.722 0.039
Br 0.903 0.010 0.952
Br 0.906 0.156 0.595
Br 0.902 0.077 0.781
Br 0.899 0.553 0.910
Br 0.367 0.579 0.866
Br 0.398 0.167 0.647
Br 0.418 0.672 0.594
Br 0.393 0.740 0.507
Br 0.911 0.585 0.823
Br 0.926 0.137 0.688
Br 0.376 0.515 0.951
Br 0.920 0.023 0.867
Br 0.937 0.170 0.508
Br 0.393 0.602 0.781
Br 0.395 0.129 0.732
Br 0.409 0.184 0.551
Br 0.906 0.592 0.732
Br 0.380 0.057 0.823
Br 0.916 0.623 0.647
Br 0.381 0.619 0.688
Br 0.384 0.010 0.910
Br 0.920 0.683 0.551
Br 0.272 0.635 0.399
Br 0.377 0.942 0.088
Br 0.324 0.511 0.315
Br 0.472 0.238 0.460
Br 0.039 0.027 0.337
Br 0.873 0.952 0.140
Br 0.390 0.471 0.044
Br 0.866 0.519 0.001
Br 0.537 0.124 0.377
Br 0.405 0.913 0.181
Br 0.986 0.147 0.420
Br 0.770 0.536 0.359
Br 0.880 0.969 0.044
Br 0.576 0.977 0.297
Br 0.878 0.909 0.224
Br 0.409 0.959 0.001
Br 0.379 0.365 0.225
Br 0.835 0.415 0.276
Br 0.387 0.403 0.141
Br 0.852 0.403 0.182
Br 0.738 0.673 0.441
Br 0.887 0.461 0.088
Lu has 6 Br at 2.68–2.80 Å; Ta has 6 Br at 2.40–2.72 Å; Se has 6 Br at 2.36–2.81 Å.
Volume 31.47 Å³/atom. Energy +9.1 meV/atom.

S20, with 54 atoms in the cell that was calculated:
P1; a 6.485, b 6.491, c 42.139, α 86.0, β 88.3, γ 73.9
Lu 0.666 0.828 0.600
Lu 0.627 0.116 0.093
Ta 0.649 0.235 0.818
Ta 0.641 0.193 0.916
Ta 0.659 0.787 0.695
Ta 0.697 0.153 0.321
Ta 0.639 0.297 0.416
Ta 0.626 0.068 0.189
Se 0.168 0.856 0.546
Se 0.131 0.140 0.039
Br 0.405 0.426 0.952
Br 0.408 0.575 0.594
Br 0.409 0.489 0.782
Br 0.398 0.968 0.910
Br 0.866 0.990 0.867
Br 0.895 0.571 0.647
Br 0.914 0.612 0.550
Br 0.381 0.647 0.506
Br 0.414 0.996 0.824
Br 0.425 0.555 0.688
Br 0.871 0.929 0.952
Br 0.424 0.438 0.867
Br 0.421 0.095 0.551
Br 0.895 0.011 0.782
Br 0.896 0.535 0.732
Br 0.955 0.106 0.508
Br 0.417 0.007 0.732
Br 0.883 0.469 0.824
Br 0.430 0.043 0.647
Br 0.895 0.024 0.688
Br 0.884 0.424 0.911
Br 0.925 0.086 0.595
Br 0.290 0.533 0.400
Br 0.369 0.863 0.087
Br 0.339 0.409 0.316
Br 0.487 0.131 0.461
Br 0.048 0.922 0.338
Br 0.860 0.858 0.140
Br 0.878 0.896 0.044
Br 0.351 0.927 0.001
Br 0.550 0.019 0.378
Br 0.393 0.836 0.182
Br 0.997 0.042 0.421
Br 0.783 0.434 0.360
Br 0.383 0.381 0.045
Br 0.585 0.875 0.298
Br 0.870 0.815 0.224
Br 0.917 0.387 0.001
Br 0.386 0.282 0.226
Br 0.847 0.314 0.276
Br 0.393 0.327 0.141
Br 0.859 0.309 0.182
Br 0.752 0.568 0.442
Br 0.886 0.375 0.088
Lu has 6 Br at 2.68–2.80 Å; Ta has 6 Br at 2.40–2.73 Å; Se has 6 Br at 2.36–2.82 Å.
Volume 31.48 Å³/atom. Energy +9.2 meV/atom.

S306, with 54 atoms in the cell that was calculated:
P1; a 6.994, b 16.434, c 16.523, α 76.7, β 79.8, γ 78.2
Lu 0.648 0.994 0.024
Lu 0.145 0.998 0.027
Ta 0.821 0.656 0.278
Ta 0.266 0.332 0.731
Ta 0.597 0.350 0.074
Ta 0.807 0.987 0.624
Ta 0.185 0.021 0.398
Ta 0.472 0.669 0.874
Se 0.336 0.583 0.628
Se 0.983 0.419 0.366
Br 0.259 0.140 0.449
Br 0.187 0.935 0.557
Br 0.049 0.755 0.239
Br 0.730 0.721 0.922
Br 0.932 0.272 0.098
Br 0.479 0.206 0.796
Br 0.157 0.380 0.866
Br 0.891 0.895 0.753
Br 0.464 0.250 0.193
Br 0.411 0.801 0.774
Br 0.525 0.966 0.360
Br 0.684 0.691 0.146
Br 0.955 0.588 0.417
Br 0.384 0.297 0.590
Br 0.264 0.426 0.054
Br 0.710 0.549 0.841
Br 0.805 0.074 0.465
Br 0.928 0.108 0.648
Br 0.468 0.044 0.662
Br 0.066 0.898 0.375
Br 0.217 0.615 0.822
Br 0.612 0.530 0.319
Br 0.054 0.474 0.658
Br 0.691 0.477 0.095
Br 0.280 0.658 0.011
Br 0.651 0.318 0.937
Br 0.974 0.268 0.745
Br 0.100 0.108 0.267
Br 0.728 0.871 0.569
Br 0.553 0.744 0.350
Br 0.459 0.957 0.909
Br 0.899 0.091 0.915
Br 0.967 0.867 0.013
Br 0.340 0.127 0.028
Br 0.391 0.907 0.141
Br 0.826 0.027 0.146
Br 0.850 0.351 0.497
Br 0.090 0.543 0.216
Br 0.316 0.369 0.375
Br 0.603 0.655 0.616
Br 0.548 0.421 0.704
Br 0.433 0.548 0.496
Br 0.100 0.704 0.590
Br 0.935 0.326 0.287
Lu has 6 Br at 2.73–2.76 Å; Ta has 5 or 6 Br at 2.40–2.74 Å; Se has 3 Br at 2.32–2.36 Å.
Volume 33.20 Å³/atom. Energy +21.8 meV/atom.
By those neighbours, the Lu polyhedra share faces with one another and form chains; the Ta polyhedra share edges with one another and form isolated groups; no two Se share an anion. All the bonds between cations and anions together form isolated groups and chains.

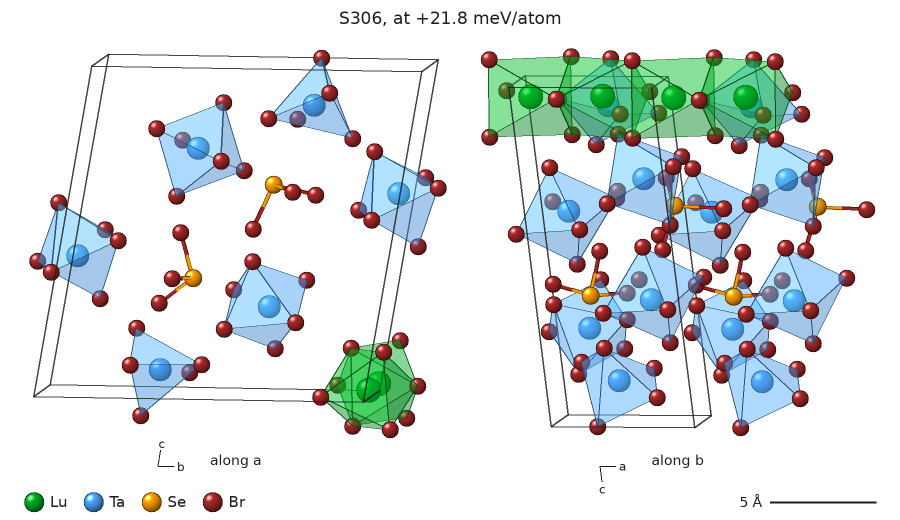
S306, at +21.8 meV/atom, seen along a (left) and along b (right), with its conventional cell outlined. Polyhedra are drawn round Lu and Ta.

S1132, with 54 atoms in the cell that was calculated:
P1; a 9.944, b 12.963, c 14.633, α 75.3, β 90.0, γ 90.0
Lu 0.234 0.407 0.570
Lu 0.766 0.908 0.070
Ta 0.011 0.493 0.982
Ta 0.989 0.993 0.482
Ta 0.510 0.738 0.749
Ta 0.467 0.781 0.203
Ta 0.533 0.281 0.703
Ta 0.490 0.238 0.249
Se 0.954 0.541 0.441
Se 0.046 0.042 0.941
Br 0.791 0.409 0.998
Br 0.209 0.909 0.498
Br 0.308 0.895 0.251
Br 0.514 0.926 0.731
Br 0.484 0.130 0.412
Br 0.507 0.153 0.852
Br 0.692 0.396 0.751
Br 0.486 0.426 0.231
Br 0.517 0.630 0.911
Br 0.494 0.653 0.352
Br 0.806 0.925 0.888
Br 0.830 0.112 0.045
Br 0.170 0.612 0.545
Br 0.194 0.425 0.388
Br 0.988 0.683 0.309
Br 0.797 0.622 0.519
Br 0.017 0.849 0.116
Br 0.198 0.946 0.870
Br 0.203 0.122 0.019
Br 0.012 0.183 0.809
Br 0.802 0.446 0.370
Br 0.983 0.349 0.616
Br 0.500 0.690 0.599
Br 0.324 0.194 0.636
Br 0.500 0.189 0.099
Br 0.676 0.694 0.136
Br 0.762 0.919 0.495
Br 0.988 0.990 0.314
Br 0.986 0.969 0.655
Br 0.996 0.182 0.448
Br 0.238 0.420 0.995
Br 0.012 0.491 0.814
Br 0.014 0.469 0.155
Br 0.003 0.682 0.948
Br 0.756 0.720 0.743
Br 0.661 0.899 0.249
Br 0.687 0.180 0.633
Br 0.737 0.227 0.255
Br 0.244 0.219 0.243
Br 0.339 0.399 0.749
Br 0.314 0.680 0.133
Br 0.263 0.728 0.755
Br 0.512 0.419 0.537
Br 0.488 0.920 0.037
Lu has 6 Br at 2.65–2.84 Å; Ta has 5 or 6 Br at 2.37–2.66 Å; Se has 3 Br at 2.33–2.35 Å.
Volume 33.80 Å³/atom. Energy +35.1 meV/atom.
By those neighbours, no two Lu share an anion; no two Ta share an anion; no two Se share an anion. All the bonds between cations and anions together form isolated groups.

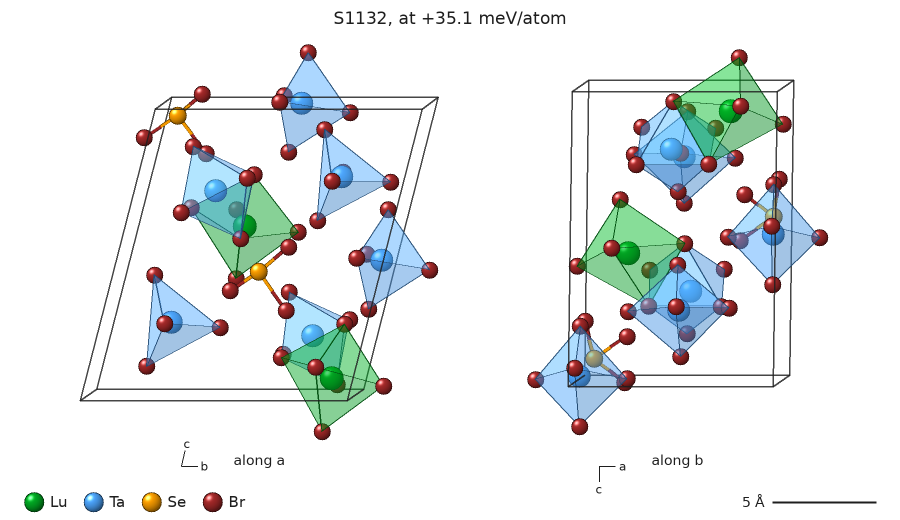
S1132, at +35.1 meV/atom, seen along a (left) and along b (right), with its conventional cell outlined. Polyhedra are drawn round Lu and Ta.

The lowest state's formation energy from the elements is -0.998 eV per atom. It lies at +14.6 meV/atom against the lowest mixture of the competing phases that were tried. At 0 K in this potential, LuTa3SeBr22 is unstable against decomposition into TaBr5, LuBr3 and TaSeBr9. In this potential, at 100, 200, 300 and 450 K LuTa3SeBr22 is unstable, and would split into LuBr3, TaBr5 and TaSeBr9; at 600, 750 and 900 K it is unstable, and would split into LuBr3, Br2 gas, Se2Br2 gas and TaBr5 gas.
